# The orderings of CsRbAgBrF2 on framework F1

The nominal charges in CsRbAgBrF2 are Cs +1, Rb +1, Ag +1, Br -1 and F -1. This lists ways in which its elements can be arranged on one framework, each relaxed, atoms and cell together. These energies come from a learned interatomic potential, not from DFT, and are for static structures at zero pressure.

Framework F1 was taken from state S1. In its cell of 36 atoms, Rb, Ag and Cs share sites, which gives 17153136 arrangements. With the shared sites taken as alike it has space group Pmmn, and 6 symmetry operations map the cell on itself. 1852 distinct ones were relaxed. A lattice cluster expansion proposed most of them, by importance sampling, but every energy is the potential's own. In 1619 the atoms left the framework as they relaxed. Most random orderings don't keep this framework.

The mean cell, in Å and degrees: a 7.878, b 10.855, c 11.355, α 72.4, β 78.0, γ 94.2
Its other atoms, in fractional coordinates:
Br 0.815 0.315 0.054
Br 0.018 0.018 0.946
Br 0.482 0.982 0.054
Br 0.685 0.685 0.946
Br 0.149 0.649 0.054
Br 0.351 0.351 0.946
F 0.045 0.302 0.352
F 0.721 0.464 0.352
F 0.446 0.203 0.648
F 0.789 0.032 0.648
F 0.711 0.968 0.352
F 0.387 0.130 0.352
F 0.113 0.870 0.648
F 0.455 0.698 0.648
F 0.378 0.635 0.352
F 0.054 0.797 0.352
F 0.779 0.536 0.648
F 0.122 0.365 0.648
The shared sites:
1 0.148 0.148 0.555
2 0.685 0.185 0.445
3 0.093 0.093 0.222
4 0.741 0.241 0.778
5 0.937 0.437 0.190
6 0.897 0.897 0.810
7 0.815 0.815 0.555
8 0.352 0.852 0.445
9 0.759 0.759 0.222
10 0.407 0.907 0.778
11 0.603 0.103 0.190
12 0.563 0.563 0.810
13 0.482 0.482 0.555
14 0.018 0.518 0.445
15 0.426 0.426 0.222
16 0.074 0.574 0.778
17 0.270 0.770 0.190
18 0.230 0.230 0.810

Each line gives the elements on the shared sites in that order, the space group before relaxing if it isn't P1, the number of arrangements that symmetry makes the same as this one, the relaxed volume in Å³/atom, and the energy in meV per atom above the lowest state of CsRbAgBrF2 that the search found. These are the 100 lowest of the 1852, in no order.

Cs Cs Cs Rb Ag Ag Rb Cs Rb Cs Ag Ag Rb Rb Rb Cs Ag Ag, ×6, 24.96, +14.2
Rb Rb Cs Rb Ag Ag Rb Cs Rb Cs Ag Ag Rb Cs Cs Cs Ag Ag, ×6, 24.97, +10.9
Rb Cs Cs Rb Ag Ag Rb Cs Cs Cs Ag Ag Rb Rb Rb Cs Ag Ag, ×6, 24.95, +10.6
Rb Rb Rb Cs Ag Ag Cs Rb Cs Cs Ag Ag Cs Rb Rb Cs Ag Ag, ×6, 24.98, +11.8
Rb Rb Cs Cs Ag Ag Cs Rb Cs Rb Ag Ag Cs Rb Cs Rb Ag Ag, ×6, 24.95, +10.4
Cs Cs Rb Rb Ag Ag Rb Rb Rb Cs Ag Ag Rb Cs Cs Cs Ag Ag, ×6, 24.96, +14.2
Rb Rb Cs Rb Ag Ag Rb Rb Rb Cs Ag Ag Cs Cs Cs Cs Ag Ag, P-1, ×3, 24.95, +9.6
Rb Rb Cs Cs Ag Ag Rb Rb Cs Cs Ag Ag Cs Cs Rb Rb Ag Ag, P-1, ×3, 24.95, +10.1
Cs Cs Rb Rb Ag Ag Rb Rb Cs Rb Ag Ag Cs Rb Cs Cs Ag Ag, ×6, 24.97, +14.6
Rb Rb Cs Rb Ag Ag Rb Rb Cs Cs Ag Ag Cs Cs Cs Rb Ag Ag, ×6, 24.97, +10.1
Cs Rb Rb Rb Ag Ag Cs Rb Cs Rb Ag Ag Rb Cs Cs Cs Ag Ag, ×6, 24.95, +14.1
Cs Rb Rb Cs Ag Ag Cs Rb Cs Rb Ag Ag Rb Cs Rb Cs Ag Ag, ×6, 24.98, +14.8
Cs Cs Rb Cs Ag Ag Cs Rb Cs Rb Ag Ag Rb Rb Cs Rb Ag Ag, ×6, 24.97, +14.3
Rb Rb Rb Cs Ag Ag Rb Cs Rb Cs Ag Ag Cs Rb Cs Cs Ag Ag, ×6, 24.96, +10.3
Cs Cs Cs Rb Ag Ag Rb Rb Cs Cs Ag Ag Rb Cs Rb Rb Ag Ag, ×6, 24.97, +14.5
Rb Cs Cs Cs Ag Ag Rb Cs Cs Rb Ag Ag Rb Rb Cs Rb Ag Ag, ×6, 24.98, +11.6
Rb Rb Rb Cs Ag Ag Cs Rb Cs Cs Ag Ag Rb Cs Rb Cs Ag Ag, ×6, 24.95, +9.8
Cs Rb Rb Cs Ag Ag Cs Rb Cs Cs Ag Ag Rb Cs Rb Rb Ag Ag, ×6, 24.97, +14.5
Cs Cs Rb Cs Ag Ag Cs Rb Rb Cs Ag Ag Rb Rb Cs Rb Ag Ag, ×6, 24.97, +14.3
Rb Cs Cs Cs Ag Ag Rb Rb Rb Rb Ag Ag Cs Rb Cs Cs Ag Ag, P-1, ×3, 24.91, +8.9
Rb Rb Cs Rb Ag Ag Cs Cs Cs Cs Ag Ag Rb Rb Rb Cs Ag Ag, P-1, ×3, 24.94, +9.0
Rb Cs Rb Cs Ag Ag Rb Rb Cs Cs Ag Ag Cs Rb Rb Cs Ag Ag, ×6, 24.97, +10.6
Rb Rb Rb Cs Ag Ag Rb Rb Rb Cs Ag Ag Cs Cs Cs Cs Ag Ag, ×6, 24.96, +9.5
Rb Cs Rb Cs Ag Ag Rb Rb Rb Cs Ag Ag Cs Cs Rb Cs Ag Ag, ×6, 24.97, +14.4
Rb Cs Rb Rb Ag Ag Rb Rb Rb Cs Ag Ag Cs Cs Cs Cs Ag Ag, ×6, 24.96, +13.9
Rb Rb Cs Rb Ag Ag Cs Cs Cs Cs Ag Ag Rb Cs Rb Rb Ag Ag, ×6, 24.97, +14.1
Cs Rb Cs Rb Ag Ag Rb Rb Cs Rb Ag Ag Cs Rb Cs Cs Ag Ag, ×6, 24.95, +10.4
Rb Cs Cs Cs Ag Ag Cs Cs Rb Cs Ag Ag Rb Rb Rb Rb Ag Ag, ×6, 24.96, +14.0
Cs Rb Rb Cs Ag Ag Rb Rb Cs Cs Ag Ag Cs Rb Cs Rb Ag Ag, ×6, 24.97, +10.7
Rb Rb Rb Cs Ag Ag Rb Cs Rb Rb Ag Ag Cs Cs Cs Cs Ag Ag, ×6, 24.97, +14.1
Rb Rb Cs Ag Ag Ag Rb Rb Rb Cs Ag Ag Cs Rb Cs Cs Ag Cs, ×6, 24.99, +9.1, left the framework
Rb Cs Cs Rb Ag Ag Cs Rb Rb Cs Ag Ag Cs Rb Cs Rb Ag Ag, ×6, 24.94, +14.4
Rb Rb Rb Rb Ag Ag Cs Rb Cs Rb Ag Ag Cs Cs Cs Cs Ag Ag, ×6, 24.96, +13.3
Rb Rb Rb Cs Ag Ag Cs Rb Cs Rb Ag Ag Cs Cs Rb Cs Ag Ag, ×6, 24.99, +14.4
Rb Cs Rb Cs Ag Ag Cs Rb Cs Rb Ag Ag Cs Rb Cs Rb Ag Ag, ×6, 24.98, +14.7
Rb Rb Cs Cs Ag Cs Rb Cs Cs Ag Ag Ag Rb Rb Cs Rb Ag Ag, ×6, 24.95, +5.4, left the framework
Rb Rb Cs Rb Ag Ag Cs Rb Rb Cs Ag Ag Cs Cs Rb Cs Ag Ag, ×6, 24.97, +14.7
Cs Cs Rb Cs Ag Cs Rb Rb Cs Ag Ag Ag Rb Rb Cs Rb Ag Ag, ×6, 24.97, +10.0, left the framework
Rb Cs Cs Cs Ag Ag Rb Rb Rb Cs Ag Ag Rb Rb Cs Cs Ag Ag, ×6, 24.92, +4.8
Cs Rb Rb Cs Ag Ag Rb Rb Cs Rb Ag Ag Rb Cs Cs Cs Ag Ag, ×6, 24.94, +9.7
Rb Cs Cs Rb Ag Ag Cs Rb Rb Cs Ag Ag Rb Cs Cs Rb Ag Ag, ×6, 24.96, +14.6
Rb Rb Cs Rb Ag Ag Rb Cs Rb Rb Ag Ag Cs Cs Cs Cs Ag Ag, ×6, 24.98, +14.6
Rb Rb Ag Cs Ag Ag Cs Rb Cs Cs Cs Ag Rb Rb Rb Cs Ag Ag, ×6, 24.99, +6.8, left the framework
Cs Rb Cs Cs Ag Ag Rb Rb Cs Cs Ag Ag Cs Rb Rb Rb Ag Ag, ×6, 24.95, +10.5
Rb Rb Cs Cs Ag Ag Rb Rb Cs Cs Ag Ag Cs Rb Rb Cs Ag Ag, ×6, 24.93, +5.6
Rb Cs Cs Rb Ag Ag Rb Rb Rb Cs Ag Ag Cs Cs Rb Cs Ag Ag, ×6, 24.97, +14.4
Cs Rb Rb Cs Ag Ag Rb Rb Cs Cs Ag Ag Rb Cs Cs Rb Ag Ag, P-1, ×3, 24.92, +9.3
Cs Rb Cs Cs Ag Ag Rb Rb Cs Rb Ag Ag Rb Cs Rb Cs Ag Ag, ×6, 24.96, +10.1
Rb Cs Cs Cs Ag Ag Rb Rb Cs Rb Ag Ag Rb Rb Cs Cs Ag Ag, ×6, 24.93, +5.4
Cs Rb Rb Cs Ag Ag Rb Cs Cs Rb Ag Ag Rb Rb Cs Cs Ag Ag, P-1, ×3, 24.95, +10.3
Rb Cs Cs Cs Ag Ag Rb Cs Cs Rb Ag Ag Rb Rb Rb Cs Ag Ag, ×6, 24.95, +10.5
Rb Rb Cs Cs Ag Ag Rb Cs Rb Rb Ag Ag Rb Cs Cs Cs Ag Ag, ×6, 24.98, +11.1
Rb Rb Cs Cs Ag Ag Rb Cs Cs Rb Ag Ag Rb Cs Cs Rb Ag Ag, ×6, 24.98, +11.8
Cs Cs Cs Cs Ag Ag Rb Cs Cs Rb Ag Ag Rb Rb Rb Rb Ag Ag, ×6, 24.96, +13.9
Cs Rb Cs Cs Ag Ag Rb Rb Rb Cs Ag Ag Rb Rb Cs Cs Ag Ag, ×6, 24.94, +5.5
Rb Rb Cs Cs Ag Ag Rb Rb Cs Cs Ag Ag Rb Rb Cs Cs Ag Ag, Pmmn, ×1, 24.89, 0.0
Rb Rb Cs Rb Ag Ag Cs Cs Rb Cs Ag Ag Rb Rb Cs Cs Ag Ag, ×6, 24.94, +9.6
Cs Rb Rb Rb Ag Ag Rb Rb Cs Cs Ag Ag Cs Cs Cs Rb Ag Ag, ×6, 24.97, +14.2
Cs Cs Cs Rb Ag Ag Rb Rb Rb Rb Ag Ag Cs Rb Cs Cs Ag Ag, ×6, 24.97, +14.0
Rb Cs Rb Cs Ag Ag Rb Rb Cs Cs Ag Ag Cs Rb Cs Rb Ag Ag, P-1, ×3, 24.97, +10.3
Cs Rb Cs Cs Ag Ag Cs Cs Rb Cs Ag Ag Rb Rb Rb Rb Ag Ag, ×6, 24.96, +14.1
Rb Cs Cs Cs Ag Ag Cs Rb Rb Rb Ag Ag Rb Rb Cs Cs Ag Ag, ×6, 24.94, +9.6
Rb Rb Cs Cs Ag Ag Rb Cs Rb Cs Ag Ag Cs Rb Cs Rb Ag Ag, P-1, ×3, 24.95, +9.8
Cs Cs Rb Rb Ag Ag Cs Rb Rb Cs Ag Ag Rb Rb Cs Cs Ag Ag, ×6, 24.96, +14.5
Cs Rb Cs Rb Ag Ag Cs Rb Cs Rb Ag Ag Rb Cs Cs Rb Ag Ag, ×6, 24.96, +14.7
Cs Cs Rb Cs Ag Ag Rb Rb Rb Cs Ag Ag Rb Cs Cs Rb Ag Ag, ×6, 24.95, +13.8
Cs Cs Cs Rb Ag Ag Rb Rb Rb Rb Ag Ag Rb Cs Cs Cs Ag Ag, ×6, 24.98, +14.6
Rb Cs Rb Cs Ag Ag Rb Rb Rb Cs Ag Ag Rb Cs Cs Cs Ag Ag, ×6, 24.95, +9.9
Rb Cs Cs Rb Ag Ag Rb Rb Cs Rb Ag Cs Cs Rb Cs Ag Ag Ag, ×6, 24.95, +9.9, left the framework
Rb Rb Cs Cs Ag Ag Rb Cs Cs Cs Ag Rb Rb Cs Rb Ag Ag Ag, ×6, 24.96, +10.6, left the framework
Rb Rb Cs Cs Ag Ag Rb Cs Rb Cs Ag Ag Rb Cs Cs Rb Ag Ag, ×6, 24.95, +10.8
Rb Cs Cs Cs Ag Ag Rb Cs Cs Cs Ag Ag Rb Rb Rb Rb Ag Ag, ×6, 24.97, +10.4
Rb Rb Cs Cs Ag Ag Cs Rb Cs Cs Ag Ag Rb Cs Rb Rb Ag Ag, ×6, 24.97, +10.3
Cs Cs Rb Rb Ag Ag Cs Rb Cs Rb Ag Ag Rb Rb Cs Cs Ag Ag, ×6, 24.96, +14.4
Cs Rb Cs Rb Ag Ag Cs Rb Rb Cs Ag Ag Rb Cs Cs Rb Ag Ag, ×6, 24.96, +14.4
Rb Rb Cs Rb Ag Ag Cs Cs Cs Rb Ag Ag Rb Rb Cs Cs Ag Ag, ×6, 24.97, +9.8
Rb Cs Rb Cs Ag Ag Rb Rb Cs Rb Ag Ag Cs Rb Cs Cs Ag Ag, ×6, 24.95, +9.5
Rb Rb Cs Rb Ag Ag Rb Rb Cs Cs Ag Ag Cs Cs Rb Cs Ag Ag, ×6, 24.95, +9.8
Rb Cs Cs Rb Ag Ag Rb Rb Rb Cs Ag Ag Cs Rb Cs Cs Ag Ag, ×6, 24.94, +9.7
Cs Rb Cs Cs Ag Ag Rb Rb Rb Cs Ag Ag Cs Rb Cs Rb Ag Ag, ×6, 24.95, +10.4
Rb Cs Rb Cs Ag Ag Cs Cs Cs Cs Ag Ag Rb Rb Rb Rb Ag Ag, ×6, 24.98, +14.3
Rb Cs Rb Rb Ag Ag Cs Rb Cs Rb Ag Ag Rb Cs Cs Cs Ag Ag, ×6, 24.96, +14.1
Rb Cs Cs Rb Ag Ag Rb Cs Rb Rb Ag Ag Cs Rb Cs Cs Ag Ag, ×6, 24.97, +14.4
Rb Rb Cs Rb Ag Ag Rb Cs Cs Rb Ag Ag Cs Cs Rb Cs Ag Ag, ×6, 24.96, +14.4
Rb Cs Rb Cs Ag Ag Rb Rb Cs Cs Ag Ag Rb Rb Cs Cs Ag Ag, ×6, 24.93, +5.3
Cs Rb Cs Cs Ag Ag Rb Rb Cs Rb Ag Ag Rb Cs Cs Rb Ag Ag, ×6, 24.96, +9.9
Cs Rb Rb Cs Ag Ag Rb Rb Cs Cs Ag Ag Rb Cs Rb Cs Ag Ag, ×6, 24.94, +9.8
Cs Rb Cs Cs Ag Ag Rb Rb Rb Rb Ag Ag Rb Cs Cs Cs Ag Ag, P-1, ×3, 24.97, +10.1
Rb Rb Rb Cs Ag Ag Cs Cs Rb Rb Ag Ag Cs Rb Cs Cs Ag Ag, ×6, 24.98, +14.7
Rb Cs Rb Rb Ag Ag Cs Rb Rb Cs Ag Ag Rb Cs Cs Cs Ag Ag, ×6, 24.94, +13.6
Rb Rb Cs Rb Ag Ag Rb Cs Rb Cs Ag Ag Cs Cs Rb Cs Ag Ag, ×6, 24.97, +14.3
Rb Rb Rb Rb Ag Ag Rb Cs Cs Rb Ag Ag Cs Cs Cs Cs Ag Ag, ×6, 24.97, +14.2
Rb Cs Cs Cs Ag Ag Rb Cs Rb Cs Ag Ag Cs Rb Rb Rb Ag Ag, ×6, 24.96, +14.1
Rb Rb Cs Rb Ag Ag Cs Cs Rb Cs Ag Ag Rb Cs Cs Rb Ag Ag, ×6, 24.96, +14.7
Rb Cs Rb Rb Ag Ag Rb Rb Cs Cs Ag Ag Cs Cs Rb Cs Ag Ag, ×6, 24.98, +14.6
Cs Cs Cs Cs Ag Ag Rb Rb Cs Cs Ag Ag Rb Rb Rb Rb Ag Ag, ×6, 24.96, +9.3
Rb Cs Cs Cs Ag Ag Rb Rb Cs Cs Ag Ag Rb Rb Rb Cs Ag Ag, ×6, 24.92, +5.3
Rb Rb Cs Rb Ag Ag Cs Cs Cs Rb Ag Ag Cs Rb Cs Rb Ag Ag, ×6, 24.97, +14.4
Rb Rb Rb Cs Ag Ag Cs Rb Cs Rb Ag Ag Cs Cs Cs Rb Ag Ag, ×6, 24.96, +14.2
Cs Rb Cs Cs Ag Ag Rb Cs Cs Rb Ag Ag Rb Rb Cs Rb Ag Ag, ×6, 24.94, +9.8

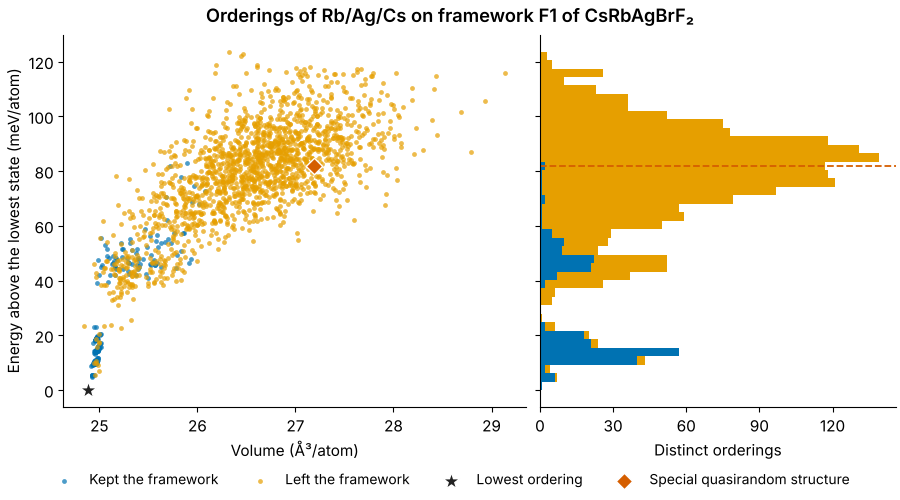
A sample of 1,852 orderings of Rb/Ag/Cs in the 36-atom cell of framework F1, weighted towards low energies, lies from 0.0 to +123.6 meV/atom once relaxed. The special quasirandom structure lies at +81.9. In 1,619 the atoms left the framework.
